# Inelastic neutron scattering: RbMgAuBr4, polymorph S4

The nominal charges in RbMgAuBr4 are Rb +1, Mg +2, Au +1 and Br -1.

The phonons here are calculated in the learned interatomic potential that was used for the structure search.

A neutron that creates a phonon loses that phonon's energy, so the scattering at each momentum transfer Q maps the spectrum. For one mode of angular frequency ω and eigenvector e, the strength is |Σ b·exp(−Q·U·Q/2)·(Q·e)/√m|²·(n + 1)·ħ/(2ω). Σ runs over the primitive cell's N atoms, b is the natural element's coherent scattering length in pymatgen's table, U the atom's mean square displacement, m its mass and n the mode's occupation. The dynamical matrix is taken at Q with the atoms' positions in its phases, so e already holds the phase factor through which the atoms interfere. S(Q, E) is the sum of the strengths in an energy bin, averaged over the directions of Q, and divided by N and by the bin's width. Modes under 0.1 THz are left out.

## Polymorph S4

The phonons are the learned potential's, from a supercell of 224 atoms. In each of 40 shells of Q, 0.25 1/Å thick, 100 vectors were drawn at random. The table gives S(Q, E) in thousandths of fm² per meV and atom, averaged over ranges of Q in 1/Å. Empty rows are skipped. Below the optical modes the scattering comes from few of the vectors, and is the least sure. Warming fills the low modes, but its thermal factor also weakens every one-phonon line, so the warm spectrum can lie under the cold one at high energies.

| Energy (meV) | 20 K, Q 0 to 2 | 20 K, Q 2 to 4 | 20 K, Q 4 to 6 | 20 K, Q 6 to 8 | 20 K, Q 8 to 10 | 300 K, Q 2 to 10 |
| --- | --- | --- | --- | --- | --- | --- |
| 0.0 to 1.0 | 2.2 | 11.9 | 77.0 | 36.9 | 143.2 | 253.9 |
| 1.0 to 2.0 | 5.2 | 79.5 | 174.6 | 320.7 | 468.2 | 773.7 |
| 2.0 to 3.1 | 10.1 | 144.3 | 321.0 | 509.4 | 806.1 | 980.8 |
| 3.1 to 4.1 | 14.1 | 167.2 | 365.1 | 655.3 | 991.7 | 1001.5 |
| 4.1 to 5.1 | 13.3 | 132.9 | 311.0 | 540.8 | 794.0 | 674.8 |
| 5.1 to 6.1 | 11.7 | 99.6 | 249.3 | 412.2 | 639.0 | 466.5 |
| 6.1 to 7.2 | 11.8 | 93.4 | 237.2 | 410.3 | 607.1 | 421.1 |
| 7.2 to 8.2 | 10.3 | 84.2 | 208.8 | 374.3 | 547.4 | 350.8 |
| 8.2 to 9.2 | 10.6 | 84.8 | 211.1 | 379.6 | 542.9 | 326.7 |
| 9.2 to 10.2 | 7.9 | 60.0 | 145.3 | 262.4 | 386.4 | 207.0 |
| 10.2 to 11.3 | 9.7 | 70.6 | 181.5 | 321.1 | 477.3 | 244.7 |
| 11.3 to 12.3 | 7.5 | 57.2 | 146.2 | 267.5 | 378.0 | 197.4 |
| 12.3 to 13.3 | 4.8 | 37.9 | 100.4 | 180.4 | 259.6 | 136.5 |
| 13.3 to 14.3 | 4.0 | 33.6 | 90.8 | 170.4 | 234.9 | 122.3 |
| 14.3 to 15.4 | 2.5 | 21.2 | 56.7 | 102.4 | 147.4 | 74.8 |
| 15.4 to 16.4 | 1.2 | 9.8 | 25.7 | 50.2 | 68.7 | 34.9 |
| 16.4 to 17.4 | 0.7 | 4.3 | 13.2 | 20.9 | 32.1 | 15.4 |
| 17.4 to 18.4 | 2.4 | 15.1 | 39.5 | 73.3 | 111.3 | 48.8 |
| 18.4 to 19.5 | 2.4 | 13.0 | 35.1 | 66.8 | 91.0 | 41.3 |
| 19.5 to 20.5 | 1.6 | 6.6 | 19.3 | 35.7 | 47.9 | 21.8 |
| 20.5 to 21.5 | 1.8 | 6.5 | 19.2 | 33.0 | 45.8 | 20.7 |
| 21.5 to 22.5 | 2.1 | 12.2 | 30.0 | 51.9 | 76.2 | 26.1 |
| 22.5 to 23.5 | 1.5 | 7.6 | 19.6 | 33.3 | 51.3 | 16.8 |
| 23.5 to 24.6 | 0.6 | 3.2 | 8.0 | 14.0 | 24.5 | 8.6 |
| 24.6 to 25.6 | 2.7 | 17.1 | 42.2 | 72.1 | 106.7 | 33.1 |
| 25.6 to 26.6 | 0.9 | 5.4 | 15.4 | 25.4 | 35.3 | 11.3 |
| 26.6 to 27.6 | 1.2 | 5.7 | 15.2 | 26.6 | 40.1 | 14.3 |
| 27.6 to 28.7 | 1.5 | 6.5 | 18.3 | 30.9 | 47.5 | 15.1 |
| 28.7 to 29.7 | 2.1 | 8.9 | 24.5 | 45.8 | 64.7 | 19.0 |
| 29.7 to 30.7 | 1.9 | 8.3 | 22.9 | 40.2 | 57.9 | 16.9 |
| 30.7 to 31.7 | 1.1 | 5.3 | 13.9 | 24.9 | 38.4 | 9.5 |
| 31.7 to 32.8 | 0.8 | 3.7 | 10.3 | 19.6 | 28.1 | 9.5 |
| 32.8 to 33.8 | 1.1 | 5.8 | 15.5 | 25.6 | 41.0 | 13.7 |
| 33.8 to 34.8 | 0.7 | 3.7 | 9.9 | 17.8 | 27.1 | 9.1 |
| 34.8 to 35.8 | 1.0 | 4.6 | 11.6 | 23.6 | 34.6 | 11.2 |
| 35.8 to 36.9 | 0.4 | 2.2 | 4.8 | 8.4 | 14.5 | 4.5 |
| 36.9 to 37.9 | 0.6 | 2.7 | 8.3 | 15.6 | 22.4 | 7.3 |
| 37.9 to 38.9 | 1.5 | 7.1 | 19.8 | 36.5 | 52.4 | 16.5 |
| 38.9 to 39.9 | 0.3 | 1.5 | 4.4 | 7.8 | 10.7 | 3.5 |

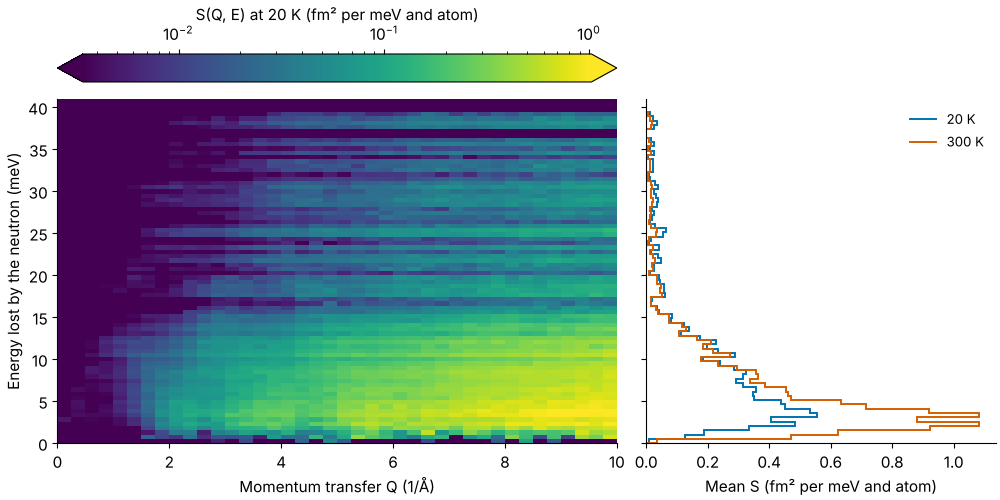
The coherent one-phonon scattering by a powder of S4 at 20 K (left, on a logarithmic scale), and its mean over Q from 2 to 10 1/Å at two temperatures (right). The speckle comes from sampling 100 vectors in each shell of Q.

These are the peaks of the mean spectrum at 20 K. A peak is a bin, 0.51 meV wide, that stands over three combined standard errors above the dip between it and any higher one. The search starts after the first bin that lies wholly above 0.1 THz, and at most the ten highest are listed.

| Energy (meV) | THz | S (fm² per meV and atom) | Standard error of S over ten batches of directions |
| --- | --- | --- | --- |
| 2.3 | 0.56 | 0.4844 | ±0.0079 |
| 3.3 | 0.80 | 0.5566 | ±0.0093 |
| 8.4 | 2.04 | 0.3239 | ±0.0045 |
| 10.5 | 2.54 | 0.2903 | ±0.0030 |
| 12.0 | 2.91 | 0.2270 | ±0.0036 |
| 13.6 | 3.28 | 0.1407 | ±0.0023 |
| 17.7 | 4.27 | 0.0622 | ±0.0014 |
| 21.8 | 5.26 | 0.0477 | ±0.0012 |
| 23.3 | 5.63 | 0.0403 | ±0.0012 |
| 25.3 | 6.13 | 0.0630 | ±0.0011 |

## Limits

As a test, six supercells were drawn from the harmonic phonons' own distribution of displacements, with zero-point motion. This is the rms force that the harmonic constants miss in them, as a share of the whole, at the first of 100, 300 and 600 K where it passes 40%. A large share need not shift an element's mean frequency much.

| T (K) | All atoms of S4 | Mg | Br | Rb | Au |
| --- | --- | --- | --- | --- | --- |
| 300 | 33% | 34% | 32% | 45% | 31% |
| 600 | 49% | 50% | 47% | 62% | 43% |

The bars cover the sampling alone. Incoherent scattering, absorption, scattering by several phonons and the modes' widths are left out, as is which Q and E an instrument can reach. In S4 49% of the rms force at 600 K isn't harmonic, so its values at that temperature and above are rough. For Rb in S4 45% of the rms force isn't harmonic at 300 K, so that element's motion is rough from there. No separate long-range electric term is added to the phonons, so the splitting of longitudinal from transverse optical modes is missing at Γ and rough near it.
